# Polymorphs under pressure: Sr2HSN, polymorph S4

DFT here is VASP in r²SCAN+rVV10.

The nominal charges in Sr2HSN are Sr +2, H +1, S -2 and N -3.

## The polymorphs of Sr2HSN under pressure

Pressure favours the denser polymorph, since its free energy rises at a rate equal to its volume. All are counted from S4, which has the lowest free energy at 300 K among those calculated in DFT, though it need not have the lowest static energy. To first order, one that lies ΔF above it and differs in volume by ΔV overtakes it at P = −ΔF/ΔV, where one GPa times one Å³ is 6.2415 meV. The static energy ΔE gives a second estimate, without vibrations or the orderings' entropy.

No new runs are needed for this. A static energy is that of the polymorph's lowest state, as it was relaxed for the ranking in r²SCAN+rVV10, with no spin–orbit coupling, and a volume is the mean over its states by their shares at 300 K. The free energies are those of the polymorphs' ranking, which adds the learned potential's harmonic vibrations and the orderings' entropy to DFT's energies. A relaxation settles a volume only roughly, so a ΔV within a chosen 0.5%, here 0.096 Å³/atom, is taken to leave the crossing unresolved.

| polymorph | volume (Å³/atom) | ΔV (Å³/atom) | ΔF at 300 K (meV/atom) | static ΔE (meV/atom) | crossing at 300 K (GPa) | static crossing (GPa) |
| --- | --- | --- | --- | --- | --- | --- |
| S4 | 19.280 | 0.000 | 0.00 | 0.00 | — | — |
| S1 | 19.261 | -0.019 | +0.61 | -0.02 | unresolved | unresolved |
| S3 | 19.276 | -0.004 | +0.76 | -0.06 | unresolved | unresolved |
| S2 | 19.246 | -0.034 | +0.78 | +0.02 | unresolved | unresolved |
| S5 | 19.331 | +0.051 | +1.53 | +0.95 | unresolved | unresolved |
| S6 | 19.348 | +0.068 | +1.74 | +1.28 | unresolved | unresolved |
| S7 | 19.350 | +0.070 | +1.81 | +1.31 | unresolved | unresolved |
| S8 | 19.325 | +0.045 | +1.89 | +1.67 | unresolved | unresolved |
| S14 | 19.342 | +0.062 | +2.51 | +2.98 | unresolved | unresolved |
| S11 | 19.409 | +0.129 | +2.74 | +3.50 | none | none |
| S139 | 19.563 | +0.283 | +4.41 | +10.22 | none | none |
| S153 | 19.565 | +0.285 | +4.50 | +10.71 | none | none |
| S28 | 19.428 | +0.148 | +4.67 | +5.91 | none | none |
| S74 | 19.455 | +0.175 | +4.93 | +7.88 | none | none |
| S114 | 19.591 | +0.311 | +5.19 | +9.67 | none | none |
| S48 | 19.418 | +0.138 | +5.73 | +6.86 | none | none |
| S87 | 19.343 | +0.063 | +6.10 | +8.12 | unresolved | unresolved |
| S324 | 19.521 | +0.241 | +9.02 | +16.00 | none | none |
| S265 | 19.686 | +0.406 | +10.01 | +14.62 | none | none |
| S368 | 19.470 | +0.190 | +14.22 | +18.75 | none | none |
| S375 | 19.254 | -0.026 | +19.74 | +17.56 | unresolved | unresolved |
| S432 | 18.943 | -0.337 | +24.19 | +21.87 | above 11.1 | 10.40 |

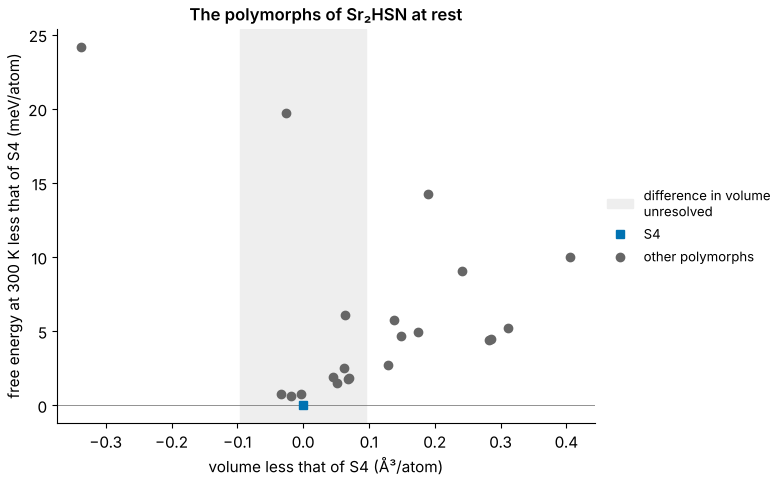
Each polymorph's free energy at 300 K against its static volume, both counted from those of S4. Pressure favours the points to the left.

First order neglects that two polymorphs may compress differently, so it holds only at a pressure that is small beside the bulk modulus. That of S4 is 55.3 GPa, and the order is followed to a fifth of it, 11.1 GPa. No polymorph that is more than 0.5% denser overtakes S4 at 300 K up to 11.1 GPa. Allowing for a volume that is up to 0.096 Å³/atom smaller than calculated, S1, S3, S2, S5, S6, S8 and S432 might overtake S4 below 11.1 GPa.

### How far to trust it

The thermal terms are the learned potential's and harmonic, which is poor for a polymorph with soft modes, and nothing here measures their error. The volumes are static ones at rest, so thermal expansion is left out. Only polymorphs that were calculated in DFT are compared, so a denser one that is high at rest would be missed, and so would decomposition into other compounds.
